# The orderings of Hf8GaMo4 on framework F1

Hf8GaMo4 is treated as an alloy, with no charges. This lists ways in which its elements can be arranged on one framework, each relaxed, atoms and cell together. These energies come from a learned interatomic potential, not from DFT, and are for static structures at zero pressure.

Framework F1 was taken from state S1. In its cell of 52 atoms, Ga and Hf share sites, which gives 58905 arrangements. With the shared sites taken as alike it has space group P63/mmc, and 16 symmetry operations map the cell on itself. Symmetry leaves 3888 distinct ones, and all were relaxed.

The mean cell, in Å and degrees: a 8.517, b 11.861, c 11.859, α 91.8, β 111.0, γ 68.9
Its other atoms, in fractional coordinates:
Mo 0.888 0.569 0.681
Mo 0.112 0.432 0.318
Mo 0.887 0.238 0.013
Mo 0.113 0.762 0.988
Mo 0.226 0.568 0.681
Mo 0.775 0.432 0.319
Mo 0.000 0.750 0.750
Mo 0.000 0.000 0.000
Mo 0.887 0.069 0.182
Mo 0.113 0.931 0.819
Mo 0.887 0.738 0.512
Mo 0.112 0.263 0.488
Mo 0.225 0.069 0.181
Mo 0.775 0.931 0.819
Mo 0.000 0.251 0.250
Mo 0.000 0.500 0.500
The shared sites:
1 0.453 0.422 0.328
2 0.546 0.579 0.671
3 0.454 0.603 0.148
4 0.547 0.397 0.851
5 0.906 0.398 0.851
6 0.092 0.603 0.149
7 0.798 0.868 0.071
8 0.203 0.134 0.929
9 0.794 0.675 0.264
10 0.204 0.321 0.117
11 0.205 0.326 0.736
12 0.796 0.679 0.884
13 0.592 0.321 0.116
14 0.206 0.513 0.924
15 0.408 0.679 0.883
16 0.795 0.486 0.076
17 0.410 0.867 0.071
18 0.591 0.132 0.930
19 0.454 0.922 0.829
20 0.546 0.078 0.172
21 0.455 0.102 0.648
22 0.546 0.899 0.353
23 0.908 0.898 0.352
24 0.092 0.101 0.648
25 0.796 0.367 0.571
26 0.203 0.633 0.429
27 0.798 0.171 0.766
28 0.203 0.821 0.616
29 0.206 0.826 0.236
30 0.793 0.179 0.384
31 0.590 0.821 0.617
32 0.204 0.015 0.423
33 0.404 0.180 0.382
34 0.796 0.985 0.577
35 0.411 0.365 0.570
36 0.592 0.634 0.429

Each line gives the elements on the shared sites in that order, the space group before relaxing if it isn't P1, the number of arrangements that symmetry makes the same as this one, the relaxed volume in Å³/atom, and the energy in meV per atom above the lowest state of Hf8GaMo4 that the search found. These are the 100 lowest of the 3888, in no order.

Ga Hf Hf Hf Ga Hf Hf Hf Hf Hf Hf Hf Hf Hf Hf Hf Hf Hf Ga Hf Hf Hf Ga Hf Hf Hf Hf Hf Hf Hf Hf Hf Hf Hf Hf Hf, Ama2, ×4, 19.82, +8.5
Hf Hf Hf Hf Hf Ga Hf Hf Hf Hf Hf Hf Hf Hf Hf Hf Hf Hf Ga Ga Hf Hf Hf Hf Hf Hf Hf Hf Hf Hf Hf Hf Hf Hf Hf Ga, ×16, 19.85, +17.3
Hf Hf Hf Hf Hf Ga Hf Ga Hf Hf Hf Hf Hf Hf Hf Hf Hf Hf Ga Hf Hf Hf Ga Hf Hf Hf Hf Hf Hf Hf Hf Hf Hf Hf Hf Hf, ×16, 19.85, +18.1
Hf Hf Hf Hf Ga Hf Hf Hf Hf Hf Hf Hf Hf Hf Hf Hf Hf Hf Hf Hf Ga Hf Ga Ga Hf Hf Hf Hf Hf Hf Hf Hf Hf Hf Hf Hf, Cm, ×8, 19.83, +4.3
Hf Hf Hf Ga Ga Hf Hf Hf Ga Hf Hf Hf Hf Hf Hf Hf Hf Hf Hf Hf Hf Hf Hf Ga Hf Hf Hf Hf Hf Hf Hf Hf Hf Hf Hf Hf, ×16, 19.86, +17.2
Hf Hf Hf Hf Hf Hf Hf Hf Hf Hf Hf Hf Hf Hf Hf Hf Hf Hf Ga Ga Ga Hf Hf Ga Hf Hf Hf Hf Hf Hf Hf Hf Hf Hf Hf Hf, Cm, ×8, 19.85, +17.6
Hf Hf Ga Hf Hf Ga Hf Hf Hf Hf Hf Hf Hf Hf Hf Hf Hf Hf Ga Hf Hf Hf Hf Ga Hf Hf Hf Hf Hf Hf Hf Hf Hf Hf Hf Hf, Cm, ×8, 19.84, +13.1
Ga Hf Hf Hf Hf Hf Hf Hf Hf Hf Hf Hf Hf Hf Hf Hf Hf Ga Hf Ga Hf Hf Hf Ga Hf Hf Hf Hf Hf Hf Hf Hf Hf Hf Hf Hf, ×16, 19.86, +17.7
Hf Hf Ga Ga Hf Hf Hf Hf Hf Hf Hf Hf Hf Hf Hf Hf Hf Ga Hf Hf Hf Hf Hf Ga Hf Hf Hf Hf Hf Hf Hf Hf Hf Hf Hf Hf, ×16, 19.86, +18.2
Hf Hf Ga Hf Hf Hf Hf Ga Hf Hf Hf Hf Hf Hf Hf Hf Hf Hf Hf Hf Hf Hf Ga Ga Hf Hf Hf Hf Hf Hf Hf Hf Hf Hf Hf Hf, ×16, 19.85, +18.2
Hf Hf Ga Hf Ga Ga Hf Hf Hf Hf Hf Hf Hf Hf Hf Hf Hf Hf Hf Hf Hf Hf Hf Ga Hf Hf Hf Hf Hf Hf Hf Hf Hf Hf Hf Hf, ×16, 19.83, +5.0
Hf Hf Ga Hf Hf Hf Hf Hf Hf Hf Hf Hf Hf Hf Hf Hf Hf Hf Ga Hf Hf Ga Hf Hf Hf Hf Hf Hf Hf Hf Hf Hf Hf Hf Hf Ga, ×16, 19.87, +18.5
Hf Hf Hf Hf Ga Hf Hf Hf Hf Hf Hf Hf Hf Hf Hf Hf Hf Hf Ga Ga Hf Hf Ga Hf Hf Hf Hf Hf Hf Hf Hf Hf Hf Hf Hf Hf, ×16, 19.83, +7.9
Hf Hf Hf Hf Ga Ga Hf Ga Hf Hf Hf Hf Hf Hf Hf Hf Hf Hf Hf Hf Hf Hf Ga Hf Hf Hf Hf Hf Hf Hf Hf Hf Hf Hf Hf Hf, ×16, 19.87, +17.3
Hf Hf Hf Ga Hf Hf Hf Hf Hf Hf Hf Hf Hf Hf Hf Hf Hf Hf Ga Hf Ga Hf Hf Hf Hf Hf Hf Hf Hf Hf Hf Hf Hf Hf Hf Ga, ×16, 19.86, +18.5
Hf Hf Hf Hf Ga Hf Hf Hf Hf Hf Hf Hf Hf Hf Hf Hf Hf Hf Ga Hf Hf Hf Hf Ga Hf Hf Hf Hf Ga Hf Hf Hf Hf Hf Hf Hf, ×16, 19.86, +18.0
Hf Hf Ga Ga Ga Hf Hf Hf Hf Hf Hf Hf Hf Hf Hf Hf Hf Hf Ga Hf Hf Hf Hf Hf Hf Hf Hf Hf Hf Hf Hf Hf Hf Hf Hf Hf, ×16, 19.82, +5.0
Ga Hf Hf Hf Ga Hf Hf Hf Hf Hf Hf Hf Hf Hf Hf Hf Hf Hf Ga Ga Hf Hf Hf Hf Hf Hf Hf Hf Hf Hf Hf Hf Hf Hf Hf Hf, Cm, ×8, 19.82, +3.5
Hf Hf Hf Hf Ga Hf Hf Hf Hf Hf Hf Hf Hf Hf Hf Hf Hf Hf Ga Ga Ga Hf Hf Hf Hf Hf Hf Hf Hf Hf Hf Hf Hf Hf Hf Hf, ×16, 19.82, +6.4
Hf Hf Ga Hf Ga Ga Hf Hf Hf Hf Hf Hf Hf Hf Hf Hf Hf Hf Ga Hf Hf Hf Hf Hf Hf Hf Hf Hf Hf Hf Hf Hf Hf Hf Hf Hf, ×16, 19.82, +6.3
Hf Hf Hf Ga Hf Hf Hf Hf Hf Hf Hf Hf Hf Hf Hf Hf Hf Hf Hf Hf Ga Hf Hf Ga Hf Hf Hf Hf Hf Hf Hf Hf Hf Hf Hf Ga, ×16, 19.86, +16.3
Ga Ga Hf Hf Hf Hf Hf Hf Hf Hf Hf Hf Hf Hf Hf Hf Hf Hf Ga Ga Hf Hf Hf Hf Hf Hf Hf Hf Hf Hf Hf Hf Hf Hf Hf Hf, Cmcm, ×1, 19.83, 0.0
Hf Hf Ga Ga Ga Hf Hf Hf Hf Hf Hf Hf Hf Hf Hf Hf Hf Hf Hf Hf Hf Hf Hf Ga Hf Hf Hf Hf Hf Hf Hf Hf Hf Hf Hf Hf, C2, ×8, 19.82, +3.3
Hf Hf Ga Hf Hf Hf Hf Hf Hf Hf Hf Hf Hf Hf Hf Hf Hf Hf Ga Ga Hf Hf Hf Hf Hf Hf Hf Hf Hf Hf Hf Hf Hf Hf Hf Ga, ×16, 19.86, +18.1
Hf Hf Hf Hf Hf Ga Hf Hf Hf Hf Hf Hf Hf Hf Hf Hf Hf Hf Hf Hf Hf Hf Ga Ga Hf Hf Hf Hf Hf Hf Hf Hf Hf Hf Hf Ga, ×16, 19.86, +17.6
Hf Hf Hf Hf Ga Hf Hf Hf Hf Hf Ga Hf Hf Hf Hf Hf Hf Hf Ga Hf Hf Hf Hf Ga Hf Hf Hf Hf Hf Hf Hf Hf Hf Hf Hf Hf, ×16, 19.87, +18.6
Hf Hf Hf Hf Ga Ga Hf Hf Ga Hf Hf Hf Hf Hf Hf Hf Hf Hf Hf Hf Hf Hf Hf Ga Hf Hf Hf Hf Hf Hf Hf Hf Hf Hf Hf Hf, ×16, 19.87, +17.6
Hf Hf Ga Ga Hf Hf Hf Hf Hf Hf Hf Hf Hf Hf Hf Hf Hf Hf Ga Hf Hf Hf Hf Ga Hf Hf Hf Hf Hf Hf Hf Hf Hf Hf Hf Hf, ×16, 19.82, +7.3
Ga Hf Hf Hf Hf Hf Hf Hf Hf Hf Hf Hf Hf Hf Hf Hf Hf Hf Ga Ga Hf Hf Hf Ga Hf Hf Hf Hf Hf Hf Hf Hf Hf Hf Hf Hf, ×16, 19.83, +5.8
Hf Hf Hf Hf Ga Hf Hf Hf Hf Hf Hf Hf Hf Hf Hf Hf Hf Hf Ga Hf Ga Hf Ga Hf Hf Hf Hf Hf Hf Hf Hf Hf Hf Hf Hf Hf, Cm, ×8, 19.82, +8.9
Hf Hf Hf Hf Hf Ga Hf Ga Hf Hf Hf Hf Hf Hf Hf Hf Hf Hf Hf Hf Hf Hf Ga Ga Hf Hf Hf Hf Hf Hf Hf Hf Hf Hf Hf Hf, ×16, 19.86, +17.4
Ga Hf Hf Hf Hf Hf Hf Hf Hf Hf Hf Hf Hf Hf Hf Hf Hf Ga Ga Ga Hf Hf Hf Hf Hf Hf Hf Hf Hf Hf Hf Hf Hf Hf Hf Hf, ×16, 19.87, +17.0
Hf Hf Hf Hf Hf Hf Hf Hf Hf Hf Hf Hf Hf Hf Hf Hf Hf Hf Ga Ga Hf Hf Ga Ga Hf Hf Hf Hf Hf Hf Hf Hf Hf Hf Hf Hf, P-1, ×8, 19.83, +5.0
Ga Hf Hf Hf Ga Hf Hf Hf Hf Hf Hf Hf Hf Hf Hf Hf Hf Hf Ga Hf Hf Hf Hf Ga Hf Hf Hf Hf Hf Hf Hf Hf Hf Hf Hf Hf, ×16, 19.82, +7.3
Hf Hf Hf Hf Ga Ga Hf Hf Hf Hf Hf Hf Hf Hf Hf Hf Hf Hf Hf Hf Hf Hf Hf Ga Hf Hf Hf Hf Hf Hf Hf Hf Hf Hf Hf Ga, ×16, 19.85, +16.7
Hf Hf Ga Hf Hf Hf Hf Hf Hf Hf Hf Hf Hf Hf Hf Hf Hf Hf Ga Ga Hf Hf Hf Hf Hf Hf Hf Hf Hf Hf Hf Hf Hf Hf Ga Hf, ×16, 19.85, +17.4
Hf Hf Ga Ga Hf Hf Hf Hf Hf Hf Hf Hf Hf Hf Hf Hf Hf Hf Hf Hf Hf Hf Ga Ga Hf Hf Hf Hf Hf Hf Hf Hf Hf Hf Hf Hf, C2/c, ×4, 19.81, +3.1
Hf Hf Hf Hf Hf Ga Hf Ga Hf Hf Hf Hf Hf Hf Hf Hf Hf Hf Hf Hf Ga Hf Ga Hf Hf Hf Hf Hf Hf Hf Hf Hf Hf Hf Hf Hf, ×16, 19.85, +17.3
Hf Hf Hf Hf Ga Hf Hf Hf Hf Hf Hf Hf Hf Hf Hf Hf Hf Hf Ga Hf Hf Hf Ga Ga Hf Hf Hf Hf Hf Hf Hf Hf Hf Hf Hf Hf, Cm, ×8, 19.83, +5.2
Hf Hf Hf Hf Hf Hf Hf Hf Hf Hf Hf Hf Hf Hf Hf Hf Hf Hf Ga Ga Ga Hf Ga Hf Hf Hf Hf Hf Hf Hf Hf Hf Hf Hf Hf Hf, C2, ×8, 19.83, +8.6
Hf Hf Ga Hf Hf Ga Hf Hf Hf Hf Hf Hf Hf Hf Hf Hf Hf Hf Hf Hf Ga Hf Hf Ga Hf Hf Hf Hf Hf Hf Hf Hf Hf Hf Hf Hf, Amm2, ×2, 19.84, +12.6
Hf Hf Hf Hf Ga Hf Hf Hf Hf Hf Hf Hf Hf Hf Hf Hf Hf Hf Ga Ga Hf Hf Hf Ga Hf Hf Hf Hf Hf Hf Hf Hf Hf Hf Hf Hf, ×16, 19.82, +4.6
Hf Hf Ga Hf Hf Ga Hf Hf Hf Hf Hf Hf Hf Hf Hf Hf Hf Hf Ga Ga Hf Hf Hf Hf Hf Hf Hf Hf Hf Hf Hf Hf Hf Hf Hf Hf, Cm, ×8, 19.82, +5.9
Hf Hf Hf Hf Ga Ga Hf Ga Hf Hf Hf Hf Hf Hf Hf Hf Hf Hf Hf Hf Hf Hf Hf Ga Hf Hf Hf Hf Hf Hf Hf Hf Hf Hf Hf Hf, ×16, 19.88, +17.2
Hf Hf Hf Hf Hf Ga Hf Hf Ga Hf Hf Hf Hf Hf Hf Hf Hf Hf Hf Hf Hf Hf Ga Ga Hf Hf Hf Hf Hf Hf Hf Hf Hf Hf Hf Hf, ×16, 19.87, +17.5
Hf Hf Hf Hf Ga Ga Hf Hf Ga Hf Hf Hf Hf Hf Hf Hf Hf Hf Hf Ga Hf Hf Hf Hf Hf Hf Hf Hf Hf Hf Hf Hf Hf Hf Hf Hf, ×16, 19.86, +18.4
Hf Hf Hf Hf Ga Ga Hf Hf Hf Hf Hf Hf Hf Hf Hf Hf Hf Hf Ga Hf Hf Hf Hf Hf Hf Hf Hf Hf Hf Hf Hf Hf Hf Hf Hf Ga, ×16, 19.85, +18.4
Ga Hf Hf Hf Hf Hf Hf Hf Hf Hf Hf Hf Hf Ga Hf Hf Hf Hf Ga Ga Hf Hf Hf Hf Hf Hf Hf Hf Hf Hf Hf Hf Hf Hf Hf Hf, Cm, ×8, 19.86, +16.5
Hf Hf Hf Hf Hf Ga Hf Hf Hf Hf Hf Hf Hf Hf Hf Hf Hf Hf Ga Hf Hf Hf Ga Hf Hf Hf Hf Hf Hf Hf Hf Hf Hf Hf Ga Hf, ×16, 19.85, +18.1
Hf Hf Hf Hf Ga Ga Hf Hf Ga Hf Hf Hf Hf Hf Hf Hf Hf Hf Hf Hf Hf Hf Ga Hf Hf Hf Hf Hf Hf Hf Hf Hf Hf Hf Hf Hf, ×16, 19.87, +17.2
Ga Hf Hf Hf Hf Hf Hf Hf Hf Hf Hf Hf Hf Hf Hf Hf Hf Hf Ga Ga Hf Hf Ga Hf Hf Hf Hf Hf Hf Hf Hf Hf Hf Hf Hf Hf, Cm, ×8, 19.83, +5.4
Hf Hf Ga Ga Hf Hf Hf Hf Hf Hf Hf Hf Hf Hf Hf Hf Hf Hf Ga Hf Hf Hf Ga Hf Hf Hf Hf Hf Hf Hf Hf Hf Hf Hf Hf Hf, ×16, 19.81, +5.0
Hf Hf Hf Ga Ga Hf Hf Hf Hf Hf Hf Hf Hf Hf Hf Hf Hf Hf Hf Hf Hf Hf Hf Ga Hf Hf Hf Hf Hf Hf Hf Hf Hf Hf Hf Ga, ×16, 19.86, +18.5
Hf Hf Hf Hf Ga Hf Hf Hf Hf Hf Hf Hf Hf Hf Hf Hf Hf Hf Ga Hf Ga Hf Hf Ga Hf Hf Hf Hf Hf Hf Hf Hf Hf Hf Hf Hf, ×16, 19.85, +17.7
Hf Hf Ga Hf Ga Hf Hf Ga Hf Hf Hf Hf Hf Hf Hf Hf Hf Hf Hf Hf Hf Hf Hf Ga Hf Hf Hf Hf Hf Hf Hf Hf Hf Hf Hf Hf, ×16, 19.86, +18.1
Hf Hf Ga Hf Hf Hf Hf Hf Hf Hf Hf Hf Hf Hf Hf Hf Hf Hf Ga Hf Hf Ga Hf Hf Hf Hf Hf Hf Hf Hf Hf Hf Hf Hf Ga Hf, ×16, 19.85, +17.5
Hf Hf Hf Hf Ga Ga Hf Hf Hf Hf Hf Hf Hf Hf Hf Hf Hf Hf Ga Ga Hf Hf Hf Hf Hf Hf Hf Hf Hf Hf Hf Hf Hf Hf Hf Hf, P-1, ×8, 19.81, +2.9
Hf Hf Ga Hf Ga Hf Hf Hf Hf Hf Hf Hf Hf Hf Hf Hf Hf Hf Hf Hf Hf Hf Ga Ga Hf Hf Hf Hf Hf Hf Hf Hf Hf Hf Hf Hf, Cm, ×8, 19.82, +3.6
Hf Hf Ga Hf Ga Hf Hf Hf Hf Hf Hf Hf Hf Hf Hf Hf Hf Hf Ga Hf Ga Hf Hf Hf Hf Hf Hf Hf Hf Hf Hf Hf Hf Hf Hf Hf, ×16, 19.82, +9.3
Hf Hf Ga Hf Hf Hf Hf Hf Hf Hf Hf Hf Hf Hf Hf Hf Hf Hf Ga Ga Hf Hf Hf Ga Hf Hf Hf Hf Hf Hf Hf Hf Hf Hf Hf Hf, ×16, 19.82, +7.7
Hf Hf Hf Hf Hf Hf Hf Hf Hf Hf Hf Hf Hf Hf Hf Hf Hf Hf Hf Hf Ga Hf Ga Ga Hf Hf Hf Hf Hf Hf Hf Hf Hf Hf Hf Ga, ×16, 19.86, +18.4
Hf Hf Hf Ga Hf Hf Hf Hf Hf Hf Hf Hf Hf Hf Hf Hf Hf Hf Ga Hf Hf Hf Ga Ga Hf Hf Hf Hf Hf Hf Hf Hf Hf Hf Hf Hf, ×16, 19.82, +6.4
Hf Hf Hf Hf Ga Hf Hf Hf Ga Hf Hf Hf Hf Hf Hf Hf Hf Hf Ga Ga Hf Hf Hf Hf Hf Hf Hf Hf Hf Hf Hf Hf Hf Hf Hf Hf, ×16, 19.85, +17.7
Ga Hf Hf Hf Hf Hf Hf Hf Hf Hf Hf Hf Hf Hf Hf Hf Ga Hf Ga Ga Hf Hf Hf Hf Hf Hf Hf Hf Hf Hf Hf Hf Hf Hf Hf Hf, ×16, 19.87, +18.3
Hf Hf Hf Hf Ga Hf Hf Hf Ga Hf Hf Hf Hf Hf Hf Hf Hf Hf Hf Hf Ga Hf Hf Ga Hf Hf Hf Hf Hf Hf Hf Hf Hf Hf Hf Hf, ×16, 19.86, +17.0
Ga Hf Ga Hf Hf Hf Hf Hf Hf Hf Hf Hf Hf Hf Hf Hf Hf Hf Ga Hf Hf Hf Hf Ga Hf Hf Hf Hf Hf Hf Hf Hf Hf Hf Hf Hf, Ima2, ×4, 19.84, +12.9
Hf Hf Hf Hf Hf Hf Hf Hf Hf Hf Hf Hf Hf Hf Hf Hf Hf Hf Hf Ga Ga Hf Hf Ga Hf Hf Hf Hf Hf Hf Hf Hf Hf Hf Hf Ga, ×16, 19.85, +17.9
Hf Hf Hf Hf Hf Hf Hf Ga Hf Hf Hf Hf Hf Hf Hf Hf Hf Hf Hf Hf Ga Hf Ga Ga Hf Hf Hf Hf Hf Hf Hf Hf Hf Hf Hf Hf, ×16, 19.86, +18.4
Hf Hf Hf Hf Ga Ga Hf Hf Hf Hf Hf Hf Hf Hf Hf Hf Hf Hf Ga Hf Hf Hf Ga Hf Hf Hf Hf Hf Hf Hf Hf Hf Hf Hf Hf Hf, Cm, ×8, 19.82, +3.8
Ga Hf Hf Hf Hf Hf Hf Hf Hf Hf Hf Hf Hf Hf Hf Hf Hf Hf Ga Ga Hf Hf Hf Hf Hf Hf Hf Hf Hf Hf Hf Hf Hf Hf Hf Ga, ×16, 19.87, +17.9
Hf Hf Ga Ga Hf Hf Hf Hf Hf Hf Hf Hf Hf Hf Hf Hf Hf Hf Ga Hf Hf Hf Hf Hf Hf Hf Hf Hf Hf Hf Hf Hf Hf Hf Hf Ga, ×16, 19.86, +18.5
Hf Hf Hf Ga Ga Hf Hf Hf Hf Hf Hf Hf Hf Hf Hf Hf Hf Hf Ga Hf Hf Hf Ga Hf Hf Hf Hf Hf Hf Hf Hf Hf Hf Hf Hf Hf, ×16, 19.82, +8.8
Hf Hf Hf Ga Ga Hf Hf Hf Hf Hf Hf Hf Hf Hf Hf Hf Hf Hf Hf Hf Ga Hf Hf Ga Hf Hf Hf Hf Hf Hf Hf Hf Hf Hf Hf Hf, C2/m, ×4, 19.83, +3.5
Hf Hf Ga Hf Hf Hf Hf Hf Hf Hf Hf Hf Hf Hf Hf Hf Hf Ga Hf Hf Hf Hf Ga Ga Hf Hf Hf Hf Hf Hf Hf Hf Hf Hf Hf Hf, ×16, 19.85, +18.5
Hf Hf Hf Hf Ga Hf Hf Hf Ga Hf Hf Hf Hf Hf Hf Hf Hf Hf Hf Hf Hf Hf Ga Ga Hf Hf Hf Hf Hf Hf Hf Hf Hf Hf Hf Hf, ×16, 19.86, +17.0
Hf Hf Hf Hf Hf Ga Hf Hf Hf Hf Hf Hf Hf Hf Hf Hf Hf Hf Ga Hf Hf Hf Ga Hf Hf Hf Hf Hf Ga Hf Hf Hf Hf Hf Hf Hf, ×16, 19.86, +18.5
Hf Hf Hf Hf Ga Ga Hf Hf Hf Hf Hf Hf Hf Hf Hf Hf Hf Hf Hf Hf Hf Hf Ga Ga Hf Hf Hf Hf Hf Hf Hf Hf Hf Hf Hf Hf, Cmcm, ×2, 19.83, 0.0
Hf Hf Ga Hf Ga Hf Hf Hf Hf Hf Hf Hf Hf Hf Hf Hf Hf Hf Ga Ga Hf Hf Hf Hf Hf Hf Hf Hf Hf Hf Hf Hf Hf Hf Hf Hf, C2, ×8, 19.81, +4.6
Ga Hf Hf Ga Ga Hf Hf Hf Hf Hf Hf Hf Hf Hf Hf Hf Hf Hf Ga Hf Hf Hf Hf Hf Hf Hf Hf Hf Hf Hf Hf Hf Hf Hf Hf Hf, Imm2, ×4, 19.82, +6.8
Hf Hf Ga Hf Ga Ga Hf Ga Hf Hf Hf Hf Hf Hf Hf Hf Hf Hf Hf Hf Hf Hf Hf Hf Hf Hf Hf Hf Hf Hf Hf Hf Hf Hf Hf Hf, ×16, 19.87, +17.3
Hf Hf Ga Hf Ga Hf Hf Hf Hf Hf Hf Hf Hf Hf Hf Hf Hf Hf Ga Hf Hf Hf Ga Hf Hf Hf Hf Hf Hf Hf Hf Hf Hf Hf Hf Hf, Cm, ×8, 19.81, +7.5
Hf Hf Ga Hf Ga Hf Hf Hf Hf Hf Hf Hf Hf Hf Hf Hf Hf Hf Hf Hf Ga Hf Hf Ga Hf Hf Hf Hf Hf Hf Hf Hf Hf Hf Hf Hf, ×16, 19.83, +7.2
Ga Hf Ga Hf Ga Hf Hf Hf Hf Hf Hf Hf Hf Hf Hf Hf Hf Hf Ga Hf Hf Hf Hf Hf Hf Hf Hf Hf Hf Hf Hf Hf Hf Hf Hf Hf, ×16, 19.82, +9.0
Hf Hf Hf Hf Ga Hf Hf Hf Ga Hf Hf Hf Hf Hf Hf Hf Hf Hf Hf Ga Hf Hf Hf Ga Hf Hf Hf Hf Hf Hf Hf Hf Hf Hf Hf Hf, ×16, 19.85, +16.9
Ga Hf Hf Hf Hf Ga Hf Hf Hf Hf Hf Hf Hf Hf Hf Hf Hf Hf Ga Hf Hf Hf Hf Ga Hf Hf Hf Hf Hf Hf Hf Hf Hf Hf Hf Hf, Amm2, ×4, 19.84, +12.6
Hf Hf Hf Hf Ga Hf Hf Ga Hf Hf Hf Hf Hf Hf Hf Hf Hf Hf Hf Hf Hf Hf Ga Ga Hf Hf Hf Hf Hf Hf Hf Hf Hf Hf Hf Hf, ×16, 19.88, +18.1
Ga Hf Hf Ga Hf Hf Hf Hf Hf Hf Hf Hf Hf Hf Hf Hf Hf Hf Ga Hf Hf Hf Ga Hf Hf Hf Hf Hf Hf Hf Hf Hf Hf Hf Hf Hf, Ima2, ×4, 19.82, +7.7
Hf Hf Hf Hf Ga Ga Hf Hf Hf Hf Hf Hf Hf Hf Hf Hf Hf Hf Ga Hf Hf Hf Hf Hf Hf Hf Hf Hf Ga Hf Hf Hf Hf Hf Hf Hf, ×16, 19.85, +18.5
Hf Hf Hf Hf Hf Hf Hf Hf Ga Hf Hf Hf Hf Hf Hf Hf Hf Hf Hf Ga Hf Hf Ga Ga Hf Hf Hf Hf Hf Hf Hf Hf Hf Hf Hf Hf, ×16, 19.86, +18.2
Hf Hf Ga Hf Ga Hf Hf Hf Hf Hf Hf Hf Hf Hf Hf Hf Hf Hf Hf Hf Hf Hf Hf Ga Hf Hf Hf Hf Ga Hf Hf Hf Hf Hf Hf Hf, ×16, 19.86, +18.3
Hf Hf Hf Hf Hf Hf Hf Hf Hf Hf Hf Hf Hf Hf Hf Hf Hf Hf Ga Ga Hf Hf Hf Ga Hf Hf Hf Hf Hf Hf Hf Hf Hf Hf Hf Ga, ×16, 19.86, +17.8
Hf Hf Hf Hf Ga Ga Hf Hf Hf Hf Hf Hf Hf Hf Hf Hf Hf Hf Ga Hf Hf Hf Hf Ga Hf Hf Hf Hf Hf Hf Hf Hf Hf Hf Hf Hf, ×16, 19.83, +5.7
Hf Hf Hf Hf Hf Hf Hf Hf Ga Hf Hf Hf Hf Hf Hf Hf Hf Hf Hf Ga Ga Hf Hf Ga Hf Hf Hf Hf Hf Hf Hf Hf Hf Hf Hf Hf, Cm, ×8, 19.86, +18.2
Hf Hf Hf Ga Ga Hf Hf Hf Hf Hf Hf Hf Hf Hf Hf Hf Hf Hf Ga Hf Hf Hf Hf Ga Hf Hf Hf Hf Hf Hf Hf Hf Hf Hf Hf Hf, ×16, 19.83, +6.8
Hf Hf Hf Hf Ga Hf Hf Hf Hf Hf Hf Hf Hf Hf Hf Hf Hf Hf Hf Hf Ga Hf Hf Ga Hf Hf Hf Hf Hf Hf Hf Hf Hf Hf Hf Ga, ×16, 19.86, +17.8
Hf Hf Ga Hf Ga Hf Hf Hf Hf Hf Hf Hf Hf Hf Hf Hf Hf Hf Ga Hf Hf Hf Hf Ga Hf Hf Hf Hf Hf Hf Hf Hf Hf Hf Hf Hf, ×16, 19.82, +7.2
Hf Hf Ga Hf Ga Hf Hf Hf Hf Hf Hf Hf Hf Hf Hf Hf Hf Hf Hf Hf Ga Hf Ga Hf Hf Hf Hf Hf Hf Hf Hf Hf Hf Hf Hf Hf, Ama2, ×2, 19.82, +8.5
Ga Hf Hf Hf Hf Hf Hf Hf Hf Hf Hf Hf Hf Hf Hf Hf Hf Hf Ga Ga Hf Hf Hf Hf Hf Hf Hf Hf Hf Hf Hf Hf Hf Hf Ga Hf, ×16, 19.87, +17.5
Hf Hf Hf Hf Ga Hf Hf Ga Hf Hf Hf Hf Hf Hf Hf Hf Hf Hf Hf Hf Ga Hf Hf Ga Hf Hf Hf Hf Hf Hf Hf Hf Hf Hf Hf Hf, ×16, 19.88, +18.2
Hf Hf Hf Hf Hf Hf Hf Hf Ga Hf Hf Hf Hf Hf Hf Hf Hf Hf Hf Hf Ga Hf Ga Ga Hf Hf Hf Hf Hf Hf Hf Hf Hf Hf Hf Hf, ×16, 19.87, +18.4

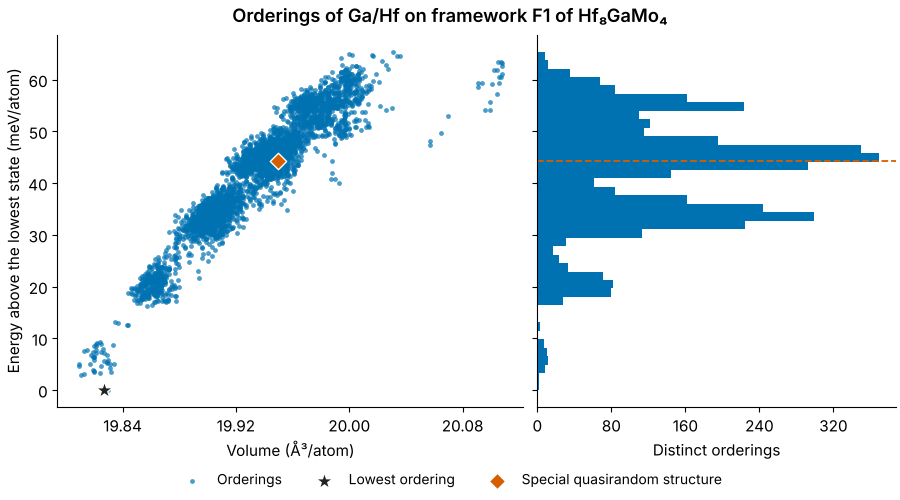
The 3,888 distinct orderings of Ga/Hf in the 52-atom cell of framework F1 lie from 0.0 to +65.4 meV/atom once relaxed. The special quasirandom structure lies at +44.4. The mean over all arrangements is +41.6.
